# The statistical mechanics of TaVCu18As3PO24

The nominal charges in TaVCu18As3PO24 are Ta +5, V +5, Cu +1, As +5, P +5 and O -2. This works out the orderings within each of its polymorphs, which polymorph is lowest at each temperature, and whether it would split into other compounds. These energies come from a learned interatomic potential, not from DFT, and are for static structures at zero pressure. Heights are in meV per atom above the lowest state that the search found. A structure is given by its space group, its conventional cell in Å and degrees, and one atom of each site, with its Wyckoff position and fractional coordinates. Wave vectors and meshes refer to the primitive cell that was calculated, which isn't always the one printed. An atom's neighbours are those within 1.2 times the distance of its nearest, with each distance scaled by the two atoms' covalent radii, and any within the sum of those radii.

## Exchanges

The energy in eV to exchange two atoms and relax, from the cheapest to the dearest exchange tried:
In S1, in a cell of 48 atoms: P with V, 0.05; P with Cu, 5.30 to 8.03; P with As, 0.03 to 0.09; P with Ta, 0.04; V with Cu, 2.50 to 3.84; V with As, 0.01 to 0.03; V with Ta, 0.09; Cu with As, 3.19 to 5.18; Cu with Ta, 1.43 to 6.99; As with Ta, 0.01 to 0.07.
In S5, in a cell of 48 atoms: P with V, 0.07; P with Cu, 4.28 to 9.40; P with As, 0.02; P with Ta, 0.05; V with Cu, 2.72 to 6.23; V with As, 0.05; V with Ta, 0.05; Cu with As, 2.75 to 5.89; Cu with Ta, 1.42 to 7.39; As with Ta, 0.05 to 0.10.
In S8, in a cell of 48 atoms: P with V, 0.29; P with Cu, 5.31 to 10.19; P with As, 0.03 to 0.18; P with Ta, 0.08; V with Cu, 1.51 to 4.35; V with As, 0.07 to 0.12; V with Ta, 0.23; Cu with As, 1.72 to 4.75; Cu with Ta, 2.83 to 7.04; As with Ta, 0.09 to 0.30.
In S2102, in a cell of 48 atoms: P with V, 0.09; P with Cu, 2.13 to 7.86; P with As, -0.08 to 1.26; P with Ta, 1.69; V with Cu, 1.47 to 3.64; V with As, -0.18 to 1.44; V with Ta, 0.49; Cu with As, 0.11 to 2.50; Cu with Ta, 0.39 to 5.24; As with Ta, -0.70 to 0.28.

## Framework F1

Framework F1 was taken from state S1. In its cell of 48 atoms, P, V, As and Ta share sites, which gives 120 arrangements. With the shared sites taken as alike it has space group P-1, and 6 symmetry operations map the cell on itself. Symmetry leaves 20 distinct ones, and all were relaxed.

The lowest ordering of F1:
P1; a 8.195, b 8.290, c 9.743, α 91.9, β 91.5, γ 109.6
Ta 0.196 0.434 0.443
V 0.302 0.561 0.050
Cu 0.125 0.605 0.785
Cu 0.205 0.020 0.910
Cu 0.705 0.496 0.007
Cu 0.782 0.505 0.491
Cu 0.965 0.299 0.934
Cu 0.375 0.404 0.722
Cu 0.462 0.265 0.439
Cu 0.540 0.711 0.568
Cu 0.055 0.164 0.689
Cu 0.113 0.153 0.154
Cu 0.302 0.971 0.591
Cu 0.725 0.079 0.374
Cu 0.786 0.934 0.114
Cu 0.845 0.378 0.225
Cu 0.406 0.847 0.331
Cu 0.448 0.842 0.825
Cu 0.640 0.634 0.264
Cu 0.040 0.719 0.057
As 0.861 0.766 0.782
As 0.639 0.237 0.720
As 0.975 0.901 0.386
P 0.531 0.102 0.109
O 0.919 0.615 0.698
O 0.818 0.212 0.782
O 0.582 0.392 0.800
O 0.357 0.105 0.057
O 0.671 0.279 0.092
O 0.471 0.050 0.731
O 0.840 0.728 0.954
O 0.661 0.271 0.548
O 0.265 0.274 0.346
O 0.155 0.872 0.444
O 0.930 0.068 0.461
O 0.682 0.795 0.723
O 0.030 0.953 0.774
O 0.802 0.722 0.409
O 0.164 0.392 0.632
O 0.988 0.922 0.212
O 0.586 0.963 0.035
O 0.492 0.553 0.115
O 0.240 0.706 0.144
O 0.997 0.455 0.370
O 0.373 0.644 0.428
O 0.144 0.359 0.063
O 0.522 0.074 0.268
O 0.333 0.612 0.875
Ta has 4 O at 1.82–1.89 Å; V has 4 O at 1.69–1.77 Å; Cu has 2 to 4 O at 1.81–2.29 Å (uncounted ones from 2.28); As has 4 O at 1.65–1.71 Å; P has 4 O at 1.51–1.57 Å.
Volume 12.97 Å³/atom. Energy 0.0 meV/atom.

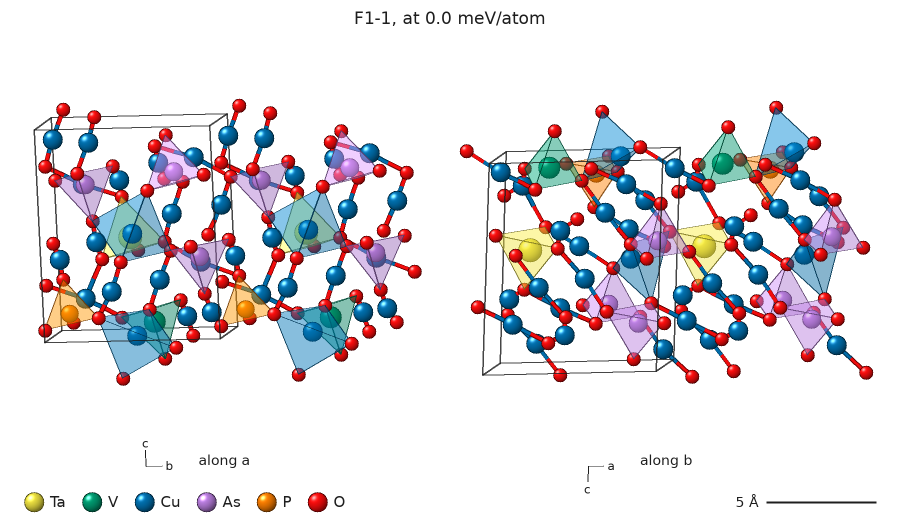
F1-1, at 0.0 meV/atom, seen along a (left) and along b (right), with its conventional cell outlined. Polyhedra are drawn round Ta, V, Cu, As and P where four to nine neighbours enclose it.

The special quasirandom structure of F1, relaxed:
P1; a 8.194, b 8.286, c 9.765, α 91.9, β 91.6, γ 109.8
Ta 0.860 0.768 0.786
V 0.632 0.239 0.712
Cu 0.126 0.601 0.775
Cu 0.213 0.037 0.908
Cu 0.715 0.482 0.017
Cu 0.787 0.496 0.486
Cu 0.973 0.295 0.920
Cu 0.393 0.419 0.711
Cu 0.460 0.272 0.440
Cu 0.517 0.719 0.567
Cu 0.073 0.181 0.673
Cu 0.117 0.159 0.158
Cu 0.299 0.970 0.601
Cu 0.715 0.069 0.385
Cu 0.784 0.928 0.120
Cu 0.865 0.356 0.229
Cu 0.388 0.839 0.331
Cu 0.438 0.841 0.830
Cu 0.633 0.632 0.266
Cu 0.037 0.714 0.060
As 0.198 0.439 0.437
As 0.974 0.899 0.390
As 0.308 0.556 0.051
P 0.533 0.095 0.113
O 0.933 0.618 0.681
O 0.815 0.220 0.778
O 0.596 0.410 0.794
O 0.365 0.109 0.058
O 0.684 0.267 0.099
O 0.459 0.050 0.745
O 0.832 0.717 0.973
O 0.660 0.265 0.533
O 0.256 0.285 0.357
O 0.158 0.878 0.447
O 0.919 0.053 0.472
O 0.661 0.793 0.718
O 0.034 0.983 0.775
O 0.806 0.712 0.404
O 0.184 0.409 0.609
O 0.992 0.931 0.218
O 0.582 0.952 0.039
O 0.491 0.539 0.112
O 0.242 0.700 0.138
O 0.013 0.457 0.377
O 0.362 0.628 0.421
O 0.149 0.361 0.055
O 0.517 0.066 0.270
O 0.327 0.601 0.881
Ta has 4 O at 1.82–1.89 Å; V has 4 O at 1.68–1.78 Å; Cu has 2 to 4 O at 1.81–2.29 Å (uncounted ones from 2.30); As has 4 O at 1.65–1.71 Å; P has 4 O at 1.51–1.57 Å.
Volume 12.98 Å³/atom. Energy +0.9 meV/atom.

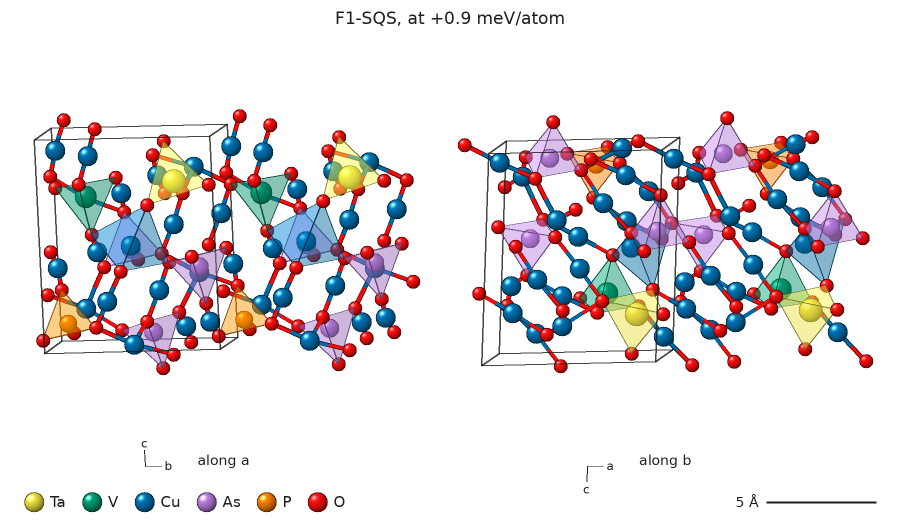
F1-SQS, at +0.9 meV/atom, seen along a (left) and along b (right), with its conventional cell outlined. Polyhedra are drawn round Ta, V, Cu, As and P where four to nine neighbours enclose it.

## Framework F2

Framework F2 was taken from state S5. In its cell of 48 atoms, P, V, As and Ta share sites, which gives 120 arrangements. With the shared sites taken as alike it has space group C2/c, and 12 symmetry operations map the cell on itself. Symmetry leaves 20 distinct ones, and all were relaxed.

The lowest ordering of F2:
C2; a 10.169, b 14.383, c 9.463, α 90.0, β 118.9, γ 90.0
Ta 2b 0.500 0.301 0.500
V 2b 0.500 0.636 0.500
Cu 4c 0.749 0.990 0.856
Cu 4c 0.243 0.171 0.364
Cu 4c 0.254 0.011 0.651
Cu 4c 0.744 0.829 0.140
Cu 4c 0.490 0.158 0.754
Cu 4c 0.005 0.997 0.257
Cu 4c 0.250 0.157 0.852
Cu 4c 0.250 0.841 0.356
Cu 4c 0.501 0.832 0.748
As 2b 0.500 0.972 0.500
As 2a 0.500 0.694 0.000
As 2a 0.500 0.361 0.000
P 2a 0.500 0.029 0.000
O 4c 0.392 0.901 0.549
O 4c 0.117 0.066 0.452
O 4c 0.601 0.094 0.959
O 4c 0.893 0.932 0.050
O 4c 0.403 0.968 0.855
O 4c 0.608 0.041 0.656
O 4c 0.619 0.227 0.441
O 4c 0.607 0.764 0.951
O 4c 0.390 0.625 0.845
O 4c 0.605 0.708 0.657
O 4c 0.390 0.292 0.846
O 4c 0.618 0.382 0.664
Ta has 4 O at 1.84–1.89 Å; V has 4 O at 1.70–1.78 Å; Cu has 2 O at 1.86–1.96 Å; As has 4 O at 1.67–1.72 Å; P has 4 O at 1.52–1.57 Å.
Volume 12.62 Å³/atom. Energy +0.4 meV/atom.

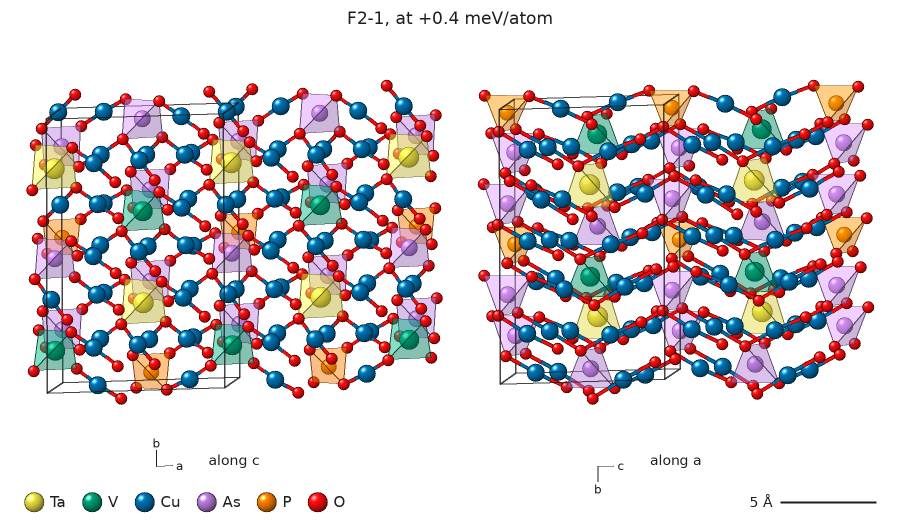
F2-1, at +0.4 meV/atom, seen along c (left) and along a (right), with its conventional cell outlined. Polyhedra are drawn round Ta, V, As and P.

The special quasirandom structure of F2, relaxed:
P1; a 8.799, b 8.800, c 9.460, α 106.2, β 106.2, γ 109.2
Ta 0.801 0.199 0.999
V 0.139 0.861 0.000
Cu 0.262 0.238 0.143
Cu 0.575 0.919 0.638
Cu 0.734 0.754 0.348
Cu 0.414 0.073 0.861
Cu 0.338 0.667 0.246
Cu 0.998 0.000 0.754
Cu 0.592 0.902 0.144
Cu 0.912 0.592 0.647
Cu 0.081 0.425 0.361
Cu 0.761 0.738 0.856
Cu 0.653 0.330 0.252
Cu 0.332 0.660 0.753
Cu 0.926 0.585 0.138
Cu 0.245 0.265 0.652
Cu 0.407 0.087 0.352
Cu 0.097 0.407 0.854
Cu 0.001 0.002 0.246
Cu 0.670 0.346 0.747
As 0.527 0.473 0.500
As 0.864 0.136 0.499
As 0.194 0.806 0.500
P 0.470 0.529 0.000
O 0.708 0.513 0.455
O 0.825 0.955 0.545
O 0.306 0.494 0.043
O 0.183 0.045 0.948
O 0.630 0.566 0.143
O 0.354 0.435 0.342
O 0.433 0.368 0.856
O 0.564 0.645 0.658
O 0.045 0.175 0.454
O 0.159 0.629 0.551
O 0.605 0.151 0.056
O 0.504 0.692 0.956
O 0.994 0.232 0.165
O 0.688 0.098 0.344
O 0.767 0.005 0.834
O 0.901 0.312 0.655
O 0.370 0.840 0.448
O 0.487 0.291 0.544
O 0.954 0.817 0.051
O 0.849 0.394 0.943
O 0.318 0.895 0.155
O 0.013 0.762 0.346
O 0.105 0.682 0.843
O 0.237 0.986 0.653
Ta has 4 O at 1.84–1.89 Å; V has 4 O at 1.70–1.78 Å; Cu has 2 O at 1.86–1.97 Å; As has 4 O at 1.67–1.72 Å; P has 4 O at 1.52–1.57 Å.
Volume 12.62 Å³/atom. Energy +1.3 meV/atom.

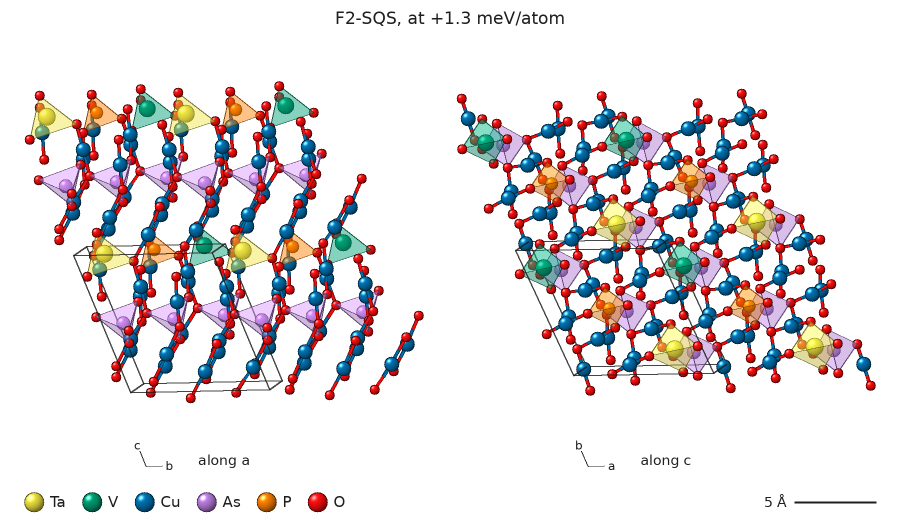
F2-SQS, at +1.3 meV/atom, seen along a (left) and along c (right), with its conventional cell outlined. Polyhedra are drawn round Ta, V, As and P.

## Framework F3

Framework F3 was taken from state S8. In its cell of 48 atoms, P, V, As and Ta share sites, which gives 120 arrangements. With the shared sites taken as alike it has space group P-1, and 2 symmetry operations map the cell on itself. Symmetry leaves 60 distinct ones, and all were relaxed.

The lowest ordering of F3:
P1; a 6.263, b 10.049, c 11.492, α 67.4, β 83.2, γ 75.3
Ta 0.777 0.044 0.728
V 0.023 0.971 0.008
Cu 0.126 0.937 0.463
Cu 0.323 0.002 0.646
Cu 0.697 0.048 0.253
Cu 0.215 0.677 0.345
Cu 0.640 0.935 0.497
Cu 0.565 0.311 0.399
Cu 0.200 0.715 0.894
Cu 0.675 0.709 0.948
Cu 0.058 0.607 0.131
Cu 0.563 0.595 0.194
Cu 0.194 0.398 0.550
Cu 0.494 0.969 0.992
Cu 0.028 0.284 0.791
Cu 0.543 0.288 0.844
Cu 0.677 0.421 0.603
Cu 0.569 0.660 0.729
Cu 0.203 0.071 0.208
Cu 0.179 0.349 0.009
As 0.085 0.633 0.678
As 0.677 0.361 0.060
As 0.071 0.294 0.347
P 0.708 0.701 0.382
O 0.226 0.015 0.073
O 0.786 0.993 0.087
O 0.122 0.736 0.526
O 0.183 0.120 0.349
O 0.698 0.248 0.211
O 0.637 0.866 0.368
O 0.608 0.021 0.615
O 0.045 0.978 0.662
O 0.280 0.635 0.768
O 0.845 0.686 0.745
O 0.044 0.408 0.196
O 0.120 0.786 0.023
O 0.702 0.904 0.880
O 0.580 0.538 0.056
O 0.525 0.674 0.319
O 0.927 0.669 0.315
O 0.260 0.334 0.416
O 0.849 0.298 0.442
O 0.978 0.091 0.849
O 0.139 0.454 0.690
O 0.711 0.612 0.523
O 0.616 0.242 0.701
O 0.482 0.329 0.990
O 0.900 0.350 0.967
Ta has 5 O at 1.83–2.23 Å, not counting any longer bonds; V has 4 O at 1.65–1.77 Å; Cu has 2 or 3 O at 1.80–2.16 Å; As has 4 O at 1.66–1.70 Å; P has 4 O at 1.52–1.56 Å.
Volume 13.45 Å³/atom. Energy +0.4 meV/atom.

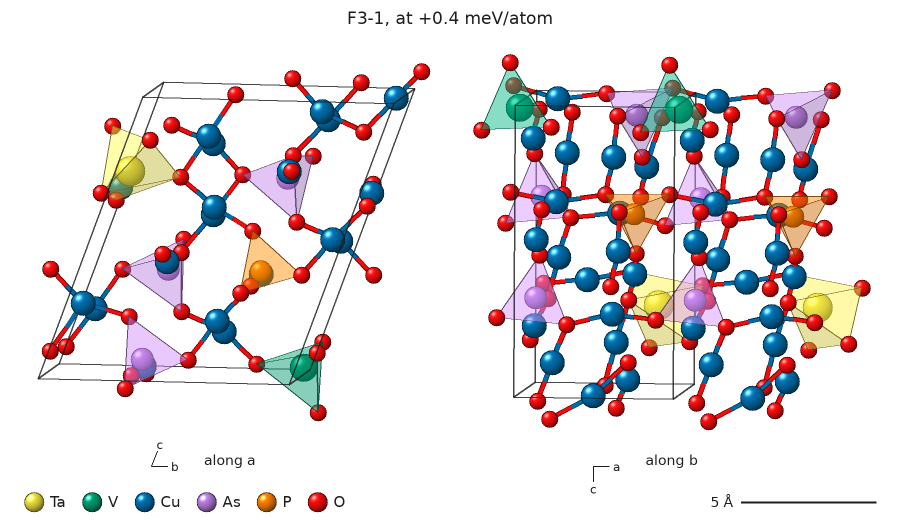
F3-1, at +0.4 meV/atom, seen along a (left) and along b (right), with its conventional cell outlined. Polyhedra are drawn round Ta, V, As and P.

The special quasirandom structure of F3, relaxed:
P1; a 6.302, b 9.990, c 11.635, α 67.5, β 81.7, γ 75.0
Ta 0.772 0.369 0.065
V 0.098 0.960 0.006
Cu 0.069 0.938 0.466
Cu 0.222 0.011 0.684
Cu 0.653 0.049 0.287
Cu 0.162 0.691 0.338
Cu 0.566 0.919 0.531
Cu 0.512 0.317 0.381
Cu 0.198 0.713 0.878
Cu 0.698 0.747 0.946
Cu 0.066 0.600 0.119
Cu 0.539 0.622 0.182
Cu 0.158 0.414 0.534
Cu 0.571 0.993 0.068
Cu 0.116 0.280 0.788
Cu 0.631 0.272 0.834
Cu 0.683 0.389 0.594
Cu 0.564 0.639 0.725
Cu 0.208 0.051 0.219
Cu 0.312 0.336 0.981
As 0.718 0.032 0.719
As 0.664 0.699 0.390
As 0.020 0.298 0.340
P 0.072 0.629 0.675
O 0.288 0.964 0.100
O 0.849 0.016 0.067
O 0.073 0.735 0.540
O 0.133 0.121 0.351
O 0.699 0.237 0.217
O 0.566 0.875 0.390
O 0.530 0.983 0.663
O 0.952 0.013 0.634
O 0.252 0.644 0.746
O 0.854 0.649 0.748
O 0.998 0.408 0.188
O 0.152 0.774 0.013
O 0.739 0.938 0.872
O 0.635 0.569 0.045
O 0.468 0.665 0.326
O 0.889 0.689 0.296
O 0.203 0.350 0.398
O 0.787 0.318 0.425
O 0.134 0.076 0.856
O 0.146 0.469 0.672
O 0.691 0.589 0.538
O 0.609 0.211 0.705
O 0.598 0.353 0.955
O 0.038 0.312 0.989
Ta has 5 O at 1.83–2.35 Å, not counting any longer bonds; V has 4 O at 1.67–1.77 Å; Cu has 2 O at 1.79–1.93 Å; As has 4 O at 1.66–1.70 Å; P has 4 O at 1.52–1.57 Å.
Volume 13.61 Å³/atom. Energy +4.7 meV/atom.

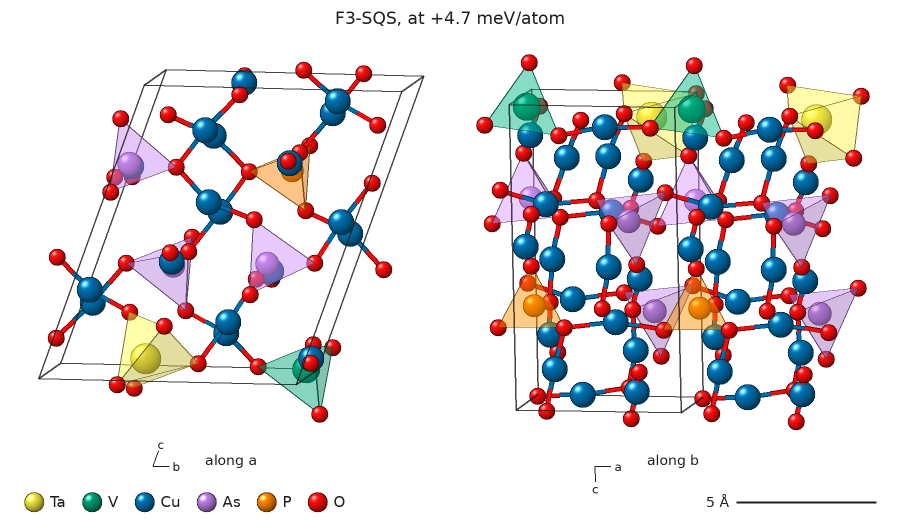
F3-SQS, at +4.7 meV/atom, seen along a (left) and along b (right), with its conventional cell outlined. Polyhedra are drawn round Ta, V, As and P.

## Framework F4

Framework F4 was taken from state S2102. In its cell of 48 atoms, P, V, As and Ta share sites, which gives 120 arrangements. With the shared sites taken as alike it has space group P1, and 1 symmetry operations map the cell on itself. Symmetry leaves 120 distinct ones, and all were relaxed. In 25 the atoms left the framework as they relaxed.

At 300 K, kT = 0.02585 eV. For F4, the 10 largest terms g exp(−ΔE/kT), with ΔE in eV for the cell of 48 atoms above its lowest ordering, and g the number of arrangements that an ordering stands for:
1 × exp(−0.0000/0.02585) = 1
1 × exp(−0.0761/0.02585) = 0.05271
1 × exp(−0.1696/0.02585) = 0.001416
1 × exp(−0.1976/0.02585) = 0.0004797
1 × exp(−0.2232/0.02585) = 0.0001777
1 × exp(−0.2336/0.02585) = 0.0001192
1 × exp(−0.2586/0.02585) = 4.522e-05
1 × exp(−0.2976/0.02585) = 9.994e-06
1 × exp(−0.3014/0.02585) = 8.646e-06
1 × exp(−0.3692/0.02585) = 6.284e-07
The other 110 orderings add 2.18e-07.
Z = 1.055, so F = −kT ln Z = -0.0014 eV for the cell, or -0.03 meV/atom. The mean ΔE is 0.0042 eV, so S = ln Z + ⟨ΔE⟩/kT = 0.054 + 0.162 = 0.216 k for the cell, against ln 120 = 4.788 k for a random arrangement.

At 900 K, kT = 0.07756 eV. For F4, the 10 largest terms g exp(−ΔE/kT), with ΔE in eV for the cell of 48 atoms above its lowest ordering, and g the number of arrangements that an ordering stands for:
1 × exp(−0.0000/0.07756) = 1
1 × exp(−0.0761/0.07756) = 0.3749
1 × exp(−0.1696/0.07756) = 0.1123
1 × exp(−0.1976/0.07756) = 0.07828
1 × exp(−0.2232/0.07756) = 0.05622
1 × exp(−0.2336/0.07756) = 0.04921
1 × exp(−0.2586/0.07756) = 0.03563
1 × exp(−0.2976/0.07756) = 0.02154
1 × exp(−0.3014/0.07756) = 0.02052
1 × exp(−0.3692/0.07756) = 0.008565
The other 110 orderings add 0.01722.
Z = 1.774, so F = −kT ln Z = -0.0445 eV for the cell, or -0.93 meV/atom. The mean ΔE is 0.0678 eV, so S = ln Z + ⟨ΔE⟩/kT = 0.573 + 0.875 = 1.448 k for the cell, against ln 120 = 4.788 k for a random arrangement.

The lowest ordering of F4:
P1; a 5.502, b 8.241, c 13.945, α 89.6, β 84.4, γ 78.5
Ta 0.920 0.124 0.968
V 0.690 0.480 0.314
Cu 0.768 0.718 0.708
Cu 0.356 0.849 0.244
Cu 0.989 0.149 0.393
Cu 0.023 0.415 0.785
Cu 0.396 0.194 0.270
Cu 0.760 0.764 0.969
Cu 0.041 0.739 0.151
Cu 0.347 0.883 0.865
Cu 0.955 0.975 0.544
Cu 0.182 0.519 0.369
Cu 0.475 0.188 0.469
Cu 0.565 0.395 0.872
Cu 0.754 0.235 0.693
Cu 0.925 0.152 0.202
Cu 0.566 0.443 0.109
Cu 0.456 0.049 0.058
Cu 0.809 0.394 0.528
Cu 0.416 0.812 0.514
As 0.285 0.499 0.603
As 0.752 0.871 0.345
As 0.339 0.035 0.676
P 0.114 0.473 0.002
O 0.864 0.917 0.228
O 0.191 0.331 0.568
O 0.226 0.548 0.084
O 0.475 0.336 0.361
O 0.994 0.924 0.409
O 0.275 0.625 0.507
O 0.704 0.190 0.080
O 0.242 0.510 0.903
O 0.205 0.960 0.988
O 0.579 0.461 0.638
O 0.872 0.654 0.339
O 0.396 0.191 0.739
O 0.448 0.852 0.732
O 0.697 0.983 0.941
O 0.504 0.005 0.563
O 0.934 0.377 0.396
O 0.143 0.285 0.015
O 0.300 0.057 0.185
O 0.033 0.038 0.667
O 0.880 0.257 0.858
O 0.091 0.588 0.699
O 0.427 0.639 0.299
O 0.832 0.547 0.006
O 0.820 0.404 0.206
Ta has 5 O at 1.88–2.12 Å; V has 5 O at 1.66–1.96 Å, not counting any longer bonds; Cu has 2 to 5 O at 1.82–2.26 Å (uncounted ones from 2.36); As has 3 or 4 O at 1.65–1.79 Å; P has 4 O at 1.53–1.55 Å.
Volume 12.84 Å³/atom. Energy +44.9 meV/atom.

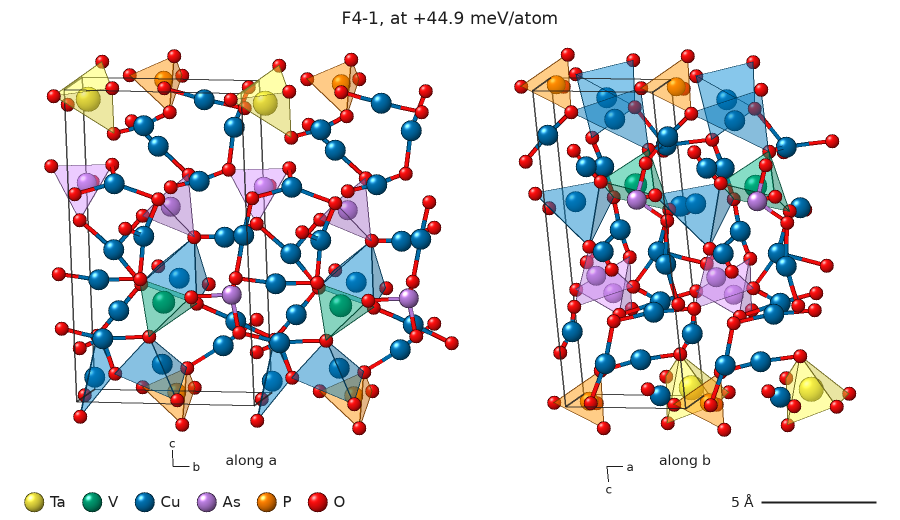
F4-1, at +44.9 meV/atom, seen along a (left) and along b (right), with its conventional cell outlined. Polyhedra are drawn round Ta, V, Cu, As and P where four to nine neighbours enclose it.

The special quasirandom structure of F4, relaxed:
P1; a 5.811, b 8.461, c 14.164, α 79.6, β 79.9, γ 70.1
Ta 0.304 0.567 0.609
V 0.361 0.016 0.671
Cu 0.749 0.688 0.739
Cu 0.363 0.826 0.272
Cu 0.985 0.102 0.390
Cu 0.318 0.316 0.814
Cu 0.370 0.169 0.269
Cu 0.712 0.799 0.956
Cu 0.971 0.769 0.135
Cu 0.281 0.854 0.867
Cu 0.944 0.935 0.571
Cu 0.089 0.542 0.422
Cu 0.497 0.161 0.468
Cu 0.598 0.514 0.910
Cu 0.774 0.332 0.746
Cu 0.962 0.131 0.150
Cu 0.478 0.480 0.127
Cu 0.453 0.031 0.075
Cu 0.808 0.373 0.519
Cu 0.510 0.853 0.438
As 0.106 0.460 0.005
As 0.641 0.421 0.314
As 0.848 0.110 0.957
P 0.831 0.843 0.326
O 0.821 0.948 0.220
O 0.230 0.440 0.534
O 0.172 0.570 0.079
O 0.454 0.295 0.347
O 0.033 0.886 0.369
O 0.286 0.783 0.542
O 0.717 0.194 0.062
O 0.300 0.468 0.902
O 0.106 0.946 0.978
O 0.633 0.449 0.636
O 0.950 0.657 0.307
O 0.393 0.152 0.735
O 0.418 0.808 0.743
O 0.623 0.032 0.940
O 0.596 0.994 0.569
O 0.874 0.337 0.386
O 0.142 0.259 0.049
O 0.276 0.037 0.200
O 0.076 0.088 0.639
O 0.893 0.258 0.867
O 0.080 0.579 0.719
O 0.468 0.611 0.341
O 0.811 0.565 0.982
O 0.754 0.402 0.198
Ta has 4 O at 1.84–1.90 Å; V has 4 O at 1.66–1.82 Å; Cu has 1 to 4 O at 1.82–2.18 Å; As has 4 O at 1.65–1.72 Å; P has 3 O at 1.54–1.60 Å; Cu–P contacts of 2.22 Å.
Volume 13.31 Å³/atom. Energy +95.6 meV/atom.

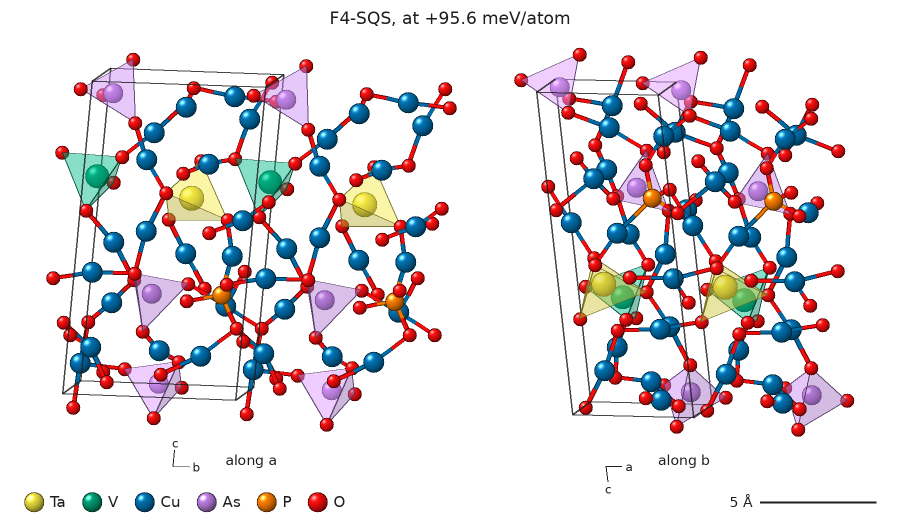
F4-SQS, at +95.6 meV/atom, seen along a (left) and along b (right), with its conventional cell outlined. Polyhedra are drawn round Ta, V and As.

## Competing phases

419 phases of these elements were relaxed in the same potential. They are known or predicted structures, some with an element swapped. The lowest mixture of them with the composition TaVCu18As3PO24, by shares of the atoms, with formation energies in eV per atom:
0.3385 of Cu3As2O8 (P21/c), -1.1691
0.1458 of TaPO5 (P212121), -2.8180
0.0938 of V2AsO6 (P212121), -2.1276
0.0469 of Cu (Fm-3m), 0.0000
0.3750 of Cu2O (Pn-3m), -0.5350
The mixture's formation energy is -1.2069 and that of the lowest state of TaVCu18As3PO24 is -1.1404 eV per atom, so the crystal lies 66.5 meV/atom above the mixture at 0 K, without zero-point energy. At 0 K in this potential, TaVCu18As3PO24 is unstable against decomposition into Cu3As2O8, TaPO5, V2AsO6, Cu and Cu2O. A competing phase that the list lacks would raise that height.

Other phases, with the space group that each started in, its formation energy in eV per atom and its height in meV per atom above that mixture's plane, which isn't unique, as the mixture has fewer phases than elements:
Ta9AsO25 (I-4) -2.894, 0
Ta9PO25 (I-4) -3.003, +1
TaPO5 (Pna21) -2.816, +2
Cu3As2O8 (P-1) -1.167, +2
Cu3P2O8 (P-1) -1.760, +2
Cu (P63/mmc) 0.003, +3
TaPO5 (P4/nmm) -2.814, +4
Ta9VO25 (I-4) -2.975, +4
TaVO4 (I41md) -2.871, +4
V3As2O9 (Cm) -2.089, +4
Ta7Cu3O19 (P63/m) -2.654, +6
Ta2O5 (C2/c) -3.044, +6
Cu3As2O8 (P21/c) -1.162, +7
Cu (P63/mmc) 0.008, +8
Cu3P2O8 (P21/c) -1.754, +8
Ta2CuO6 (Pmmm) -2.543, +8
V2CuP2O10 (Pbca) -2.287, +10
Ta2CuO6 (Pmmm) -2.539, +12
Ta2CuO6 (Pmmm) -2.538, +13
Cu4P2O9 (Pnma) -1.621, +13
V4As2O13 (P1) -2.086, +14
V3As2O9 (P4bm) -2.080, +14
V2CuP2O10 (P21/c) -2.284, +14
V2AsO6 (P42/mnm) -2.113, +14
Cu2PO4 (P-1) -1.622, +15
Ta16Cu9O48 (Fmmm) -2.501, +16
Cu4P2O9 (P-1) -1.618, +16
VCuO3 (R-3) -1.780, +17
V6O13 (P21/c) -2.398, +17
Cu4As2O9 (Pnma) -1.102, +18
Ta4Cu2O11 (C2/c) -2.589, +18
VO2 (P21/c) -2.441, +19
TaVO4 (Pbcn) -2.857, +19
Cu4As2O9 (P-1) -1.101, +19
V6O13 (C2/m) -2.395, +20
V4P2O13 (P1) -2.485, +21
Cu5P2O10 (P-1) -1.515, +21
TaV2O6 (P42/mnm) -2.714, +23
Cu2P2O7 (C2/c) -1.914, +23
V2Cu3O8 (P21/c) -1.605, +24
TaAsO5 (P4/n) -2.243, +24
V8O15 (P-1) -2.473, +24
V9O17 (P-1) -2.468, +24
TaCuO3 (C2/m) -2.272, +24
Cu5As2O10 (P-1) -1.058, +25
V9O17 (P-1) -2.467, +26
V4O9 (Pnma) -2.368, +26
Cu2AsO4 (P-1) -1.059, +26
Cu2P2O7 (C2/m) -1.911, +26
Cu2P2O7 (C2) -1.911, +26
V5O9 (P-1) -2.494, +26
V6O11 (P-1) -2.483, +27
VO2 (P42/mnm) -2.433, +27
V7O13 (P-1) -2.475, +27
V5O9 (P-1) -2.494, +27
V2CuO6 (P-1) -1.969, +27
Ta3VP6O24 (R3) -2.705, +28
Ta2O5 (C2) -3.023, +28
V2Cu3O8 (P-1) -1.601, +28
V6O11 (P-1) -2.482, +28
Ta2O5 (Pmmn) -3.022, +28
V3O7 (C2/c) -2.346, +29
V6Cu11O26 (P-1) -1.522, +30
Cu2As2O7 (C2/c) -1.205, +30
V2Cu2O7 (P-1) -1.749, +31
V6O13 (Fmmm) -2.383, +32
TaVO5 (P21/c) -2.662, +32
V2CuO6 (C2/m) -1.964, +32
V2Cu2O7 (C2/c) -1.747, +32
TaVO5 (Pnma) -2.661, +33
VPO4 (Cmcm) -2.571, +34
VCu3O4 (C2/c) -1.290, +34
V4O7 (P-1) -2.504, +34
V3O7 (I4/mmm) -2.340, +34
VCu2AsO7 (Cm) -1.473, +34
Ta2O5 (P2/m) -3.015, +36
Ta2CuO6 (P42/mnm) -2.515, +36
V2Cu2O7 (Fdd2) -1.743, +37
TaAsO5 (Pnma) -2.230, +37
VAsO4 (Cmcm) -1.923, +38
Cu2As2O7 (C2/m) -1.196, +39
VCuO3 (Cm) -1.757, +40
TaVO4 (Cmmm) -2.836, +40
V2Cu5O10 (P21/c) -1.394, +41
Cu4O3 (I41/amd) -0.646, +42
V2P2O9 (Pbcn) -2.485, +43
VPO4 (Pnma) -2.561, +43
VCu3O4 (I-42m) -1.278, +46
V3O5 (P21/c) -2.520, +46
V3O5 (C2/c) -2.520, +46
V3O7 (Pmmn) -2.328, +46
V3O5 (C2/c) -2.520, +47
Ta12AsO33 (C2) -2.866, +50
Ta12PO33 (C2) -2.949, +50
V4Cu2O11 (C2/m) -1.968, +52
VCu2PO7 (Cm) -1.807, +52
V2O5 (Pmmn) -2.286, +52
V2CuP4O14 (P21/c) -2.374, +52
CuAs2O4 (P42/mbc) -1.200, +54
CuAs2O6 (P-31m) -1.277, +56
VCuO3 (Im-3) -1.741, +56
V3Cu3O8 (R-3m) -1.755, +56
V2O5 (P21/m) -2.279, +59
VAsO4 (I41md) -1.898, +63
V4Cu3O12 (Im-3) -1.828, +63
TaVP3O12 (R3c) -2.595, +64
V2CuO4 (Fd-3m) -2.042, +66
TaAsO4 (P-1) -2.310, +68
V3P4O15 (Pnma) -2.509, +69
CuO (Cccm) -0.734, +69
CuO (P42/mmc) -0.733, +69
CuO (C2/c) -0.733, +69
V4CuO11 (Cm) -2.075, +71
VPO4 (Pnma) -2.528, +77
VAsO5 (P21/c) -1.832, +78
V3CuO8 (C2/m) -2.033, +79
VPO5 (Pnma) -2.379, +82
VPO5 (Cc) -2.379, +83
V3CuO8 (Cm) -2.029, +83
VPO5 (P4/n) -2.378, +84
V6O11 (Cmcm) -2.424, +86
VCuO3 (Cm) -1.711, +86
As2O3 (Fd-3m) -1.346, +89
V2CuP3O12 (R-3c) -2.283, +89
VAsO5 (Cc) -1.820, +91
TaAsO4 (Pnna) -2.286, +92
V2P3O11 (C2/c) -2.475, +94
As2O3 (P21/c) -1.340, +95
V2O5 (Pnma) -2.242, +96
V4P6O21 (Pnma) -2.504, +96
Ta3AsP6O24 (R3) -2.548, +97
Ta2CuP6O21 (P21/c) -2.478, +97
VAsO5 (Pnma) -1.814, +97
V5O12 (P1) -2.262, +98
As2O3 (P21/c) -1.336, +98
TaAsO4 (Pc) -2.279, +98
V4P7O24 (P-1) -2.483, +102
V9PO25 (I-4) -2.260, +102
Ta12O29 (C2/m) -2.981, +105
V2O3 (C2/c) -2.523, +108
V3PO7 (R3m) -2.505, +111
CuP2O6 (C2/c) -2.078, +112
V2O3 (Ia-3) -2.516, +115
Ta2VO6 (P42/mnm) -2.898, +117
V5O12 (P21/c) -2.242, +118
V5P6O22 (P21/c) -2.497, +120
V5O12 (C2) -2.238, +121
VP2O7 (P-1) -2.426, +122
CuP2O6 (C2/c) -2.067, +122
Cu5P3O13 (P21/m) -1.587, +126
VP2O7 (P21) -2.422, +126
VP3O9 (Cc) -2.467, +127
V7P6O24 (P-1) -2.517, +130
VAs2O6 (P-31m) -1.665, +130
V3CuO8 (P213) -1.981, +131
V2P5O16 (P2/c) -2.442, +132
AsO2 (Pnma) -1.331, +132
Cu8As (I4/mmm) 0.001, +132
V3P4O16 (P21/c) -2.403, +133
VAs2O7 (P21) -1.643, +133
VP3O9 (Cc) -2.459, +135
VP2O7 (C2/c) -2.409, +139
V2As4O11 (P1) -1.667, +140
V3P6O20 (C2221) -2.435, +145
VAs3O9 (Cc) -1.559, +145
AsPO4 (Pnma) -1.961, +145
Cu4P3O12 (P-1) -1.662, +146
As4O7 (P21/c) -1.304, +147
CuAs2O4 (P4/ncc) -1.106, +148
V5O8 (C2/m) -2.443, +149
Cu8O7 (Cm) -0.600, +149
V5O12 (C2) -2.209, +151
Cu4P3O12 (C2/c) -1.656, +153
Cu8O7 (C2) -0.590, +159
V2P3O12 (P21/c) -2.345, +167
V2P3O12 (P-1) -2.344, +168
CuAs2O6 (P42/mnm) -1.164, +168
Cu4P3O12 (Pnma) -1.640, +169
V2PO5 (C2/c) -2.506, +169
AsPO4 (P21/m) -1.936, +170
V2PO5 (I41/amd) -2.504, +171
V2P3O12 (R-3c) -2.340, +172
As2O5 (P212121) -1.311, +172
As2O5 (P43212) -1.311, +173
As2O5 (P41212) -1.311, +173
Cu13As2 (P-1) 0.017, +174
Ta5O12 (P1) -2.914, +180
AsO2 (C2/c) -1.283, +180
Cu7As (Pmmn) 0.038, +185
Cu5As (Cmmm) -0.006, +190
AsPO5 (P212121) -1.844, +191
V2O3 (C2/m) -2.439, +192
AsPO5 (C2/c) -1.831, +203
Cu2PO5 (Pnnm) -1.427, +206
Cu2AsO5 (P21/c) -0.944, +207
Ta3O7 (I4/mmm) -2.914, +209
V5P4O16 (P-1) -2.456, +211
Ta3O8 (Pmma) -2.773, +212
AsO2 (C2/c) -1.249, +214
Cu2AsO5 (Pnnm) -0.936, +215
V4P3O12 (I-42d) -2.467, +220
Ta7P16O56 (R-3) -2.528, +220
CuP4O11 (P-1) -2.142, +221
VP2O6 (C2/c) -2.428, +225
Cu2P3O10 (P21/m) -1.840, +237
V2P2O7 (P21/c) -2.451, +244
VP4O12 (C2/c) -2.318, +245
Cu4As (I4/m) 0.012, +248
AsP2O7 (P1) -2.000, +248
VP4O12 (Pbcn) -2.315, +249
Cu11As3 (Amm2) -0.002, +250
V2P2O7 (C2/m) -2.444, +251
VP4O12 (P21) -2.310, +253
V3CuP6O24 (R3) -2.129, +261
VCuO4 (Imma) -1.504, +261
TaP2O7 (P21) -2.535, +262
Cu10As3 (P63/m) -0.008, +264
Cu3P4O14 (P21/c) -1.761, +268
VO3 (C2/m) -1.978, +268
Cu3As (I-43d) -0.019, +276
Cu3As (Pm-3m) -0.011, +284
TaP2O7 (Pa-3) -2.513, +284
Cu9P8O32 (P-1) -1.585, +285
AsP3O9 (Cc) -2.078, +286
TaP2O8 (Pnma) -2.397, +292
Cu3P4O14 (P-1) -1.734, +295
Cu3P4O14 (P-1) -1.732, +297
V2Cu3O9 (P21/m) -1.328, +300
CuAsO4 (C2/c) -0.964, +302
Cu3As (P-3c1) 0.013, +307
V3P2O8 (P21/c) -2.417, +308
Cu3As (P-3c1) 0.017, +312
Cu5As2 (Ibam) -0.010, +327
CuP3O9 (P212121) -1.945, +328
CuPO4 (C2/c) -1.579, +330
V3O4 (Fd-3m) -2.373, +331
Cu5As2O12 (P-1) -0.807, +331
CuP3O9 (P212121) -1.936, +337
V3O4 (Pbcm) -2.364, +340
Cu3O4 (P21/c) -0.568, +350
Cu5P2O12 (P-1) -1.176, +368
P2O5 (Pnma) -2.215, +370
Cu2As (P4/nmm) -0.017, +376
P2O5 (Fdd2) -2.207, +378
Cu5P2O12 (P21/c) -1.166, +378
Ta6O13 (C2/m) -2.814, +389
P2O5 (P212121) -2.195, +391
P2O5 (R3c) -2.167, +418
Cu3O4 (Ibam) -0.446, +472
TaO2 (I41/a) -2.818, +474
TaO2 (P21/c) -2.818, +474
TaO2 (I41/a) -2.816, +476
VAsO2 (R-3m) -1.660, +480
TaO2 (Pbca) -2.812, +480
Cu2O3 (Fdd2) -0.433, +530
P4O9 (R-3c) -2.112, +549
VPO7 (P21/c) -1.714, +557
Cu8P (I4/mmm) -0.002, +558
Cu2O3 (Ia-3) -0.381, +582
CuAs (P63/mmc) 0.068, +658
PO2 (Pnma) -2.065, +683
PO2 (C2/c) -2.016, +732
VO (Pm-3m) -2.126, +762
CuAs2 (P21/c) -0.013, +773
CuAs2 (Pnnm) 0.110, +896
Cu2As7 (C2/m) 0.013, +930
CuAs10 (P-1) 0.016, +1088
As (R-3m) 0.000, +1179
As (Cmce) 0.004, +1183
Cu3P (P63cm) -0.065, +1194
Cu3P (I-43d) -0.063, +1196
Cu3P (P-3c1) -0.063, +1196
Cu3P (P-3m1) -0.030, +1229
As (Pm-3m) 0.123, +1302
Cu5P2 (Ibam) -0.053, +1386
As17P (P1) 0.009, +1402
Ta4O5 (P42/nmc) -2.410, +1444
VAs4 (C2/c) -0.176, +1601
O2 (C2/m) 0.000, +1605
O2 (P41212) 0.000, +1605
Cu2P (Fm-3m) -0.065, +1614
VAs2 (C2/m) -0.460, +1716
VAs2 (I4/mcm) -0.360, +1816
TaO (Pm-3m) -2.156, +1979
VAs (Pnma) -0.591, +2084
VAs (P63/mmc) -0.549, +2125
V5As4 (I4/m) -0.580, +2260
TaCu2 (P6/mmm) 0.086, +2308
V4As3 (Cmcm) -0.571, +2317
V4As3 (C2/m) -0.558, +2330
V3As2 (P4/m) -0.561, +2412
TaAs2 (C2/m) -0.593, +2415
V3As2 (C2/m) -0.545, +2428
As2P (Cm) 0.048, +2513
V12As7 (P-6) -0.544, +2523
V5As3 (I4/mcm) -0.517, +2531
V5As3 (Pnma) -0.517, +2531
V3Cu2 (I4/mmm) 0.033, +2535
V7As4 (C2/m) -0.533, +2549
V20As11 (C222) -0.509, +2599
V2As (P4/nmm) -0.513, +2659
V2As (Pnma) -0.506, +2667
V2As (Pnnm) -0.502, +2671
V2Cu (P21/m) 0.057, +2836
V3As (Pm-3n) -0.500, +2921
Cu2P3 (C2/m) -0.067, +2954
V3As (C2/c) -0.436, +2986
V3As (Cmcm) -0.418, +3004
AsP (C2/m) 0.027, +3134
V3Cu (Cmmm) 0.035, +3162
AsP (R3m) 0.087, +3194
V3Cu (Pm-3n) 0.074, +3201
CuP2 (P21/c) -0.154, +3203
TaAs (I41md) -0.687, +3235
TaAs (P-6m2) -0.686, +3236
TaAs (Pnma) -0.631, +3291
V8O (P42/mnm) -0.535, +3349
TaCu (P4/nmm) 0.078, +3411
V5Cu (Cmmm) 0.067, +3542
Ta5As4 (I4/m) -0.610, +3616
V12P7 (P-6) -0.868, +3621
V7P4 (C2/m) -0.863, +3622
V2P (Pnma) -0.824, +3634
Ta7Cu6 (R-3m) 0.054, +3643
V2P (Pnnm) -0.802, +3656
V3P2 (P4/m) -0.859, +3657
V2P (P-62m) -0.798, +3660
V4P3 (Cmcm) -0.880, +3661
V5P3 (P63/mcm) -0.822, +3673
V4P3 (C2/m) -0.861, +3680
V3P (P42/n) -0.700, +3686
V5P3 (Pnma) -0.804, +3690
V3P (P42/nbc) -0.695, +3691
V3P (I-4) -0.687, +3699
V3P (Pm-3n) -0.646, +3740
VP (P63/mmc) -0.850, +3752
VP (I41md) -0.850, +3752
VP (Pnma) -0.841, +3762
Ta4As3 (Cmcm) -0.551, +3763
V9Cu (Cmmm) 0.019, +3771
Cu2P7 (C2/m) -0.127, +3789
V5P4 (I4/m) -0.764, +3790
Cu3P11 (Cm) -0.108, +3848
Ta4Cu3 (P6/mmm) 0.062, +3871
Ta3Cu2 (I4/mmm) 0.049, +4048
VP2 (C2/m) -0.644, +4102
AsP3 (Cm) 0.068, +4139
Ta7As4 (C2/m) -0.506, +4164
V (Im-3m) 0.000, +4169
VP2 (I4/mcm) -0.532, +4215
V2P5 (Pnma) -0.525, +4263
TaV2P (Cmcm) -0.740, +4270
Ta2V3Cu (P63/mmc) -0.007, +4299
Ta2As (Pnnm) -0.524, +4313
TaVP (Pnma) -0.891, +4399
V (Fm-3m) 0.234, +4404
AsP5 (Cm) 0.033, +4426
V (P63/mmc) 0.262, +4432
VP4 (C2/c) -0.398, +4465
VP4 (C2/c) -0.390, +4472
VP4 (C2/m) -0.376, +4487
CuP10 (P-1) -0.057, +4521
Ta2Cu (P42/mnm) 0.091, +4535
TaV5 (P63/mmc) 0.017, +4602
CuP15 (P-1) -0.013, +4708
TaP2 (C2/m) -0.773, +4805
TaP (I41md) -1.039, +4812
TaP (P-6m2) -1.033, +4817
Ta3As (P42/n) -0.446, +4848
Ta3As (P42/nbc) -0.446, +4848
Ta3As (C2/c) -0.437, +4857
Ta2P5 (Pnma) -0.631, +4870
TaV2 (P63/mmc) -0.103, +4898
TaP3 (Imm2) -0.540, +4902
TaV2 (Fd-3m) -0.098, +4903
Ta4V9 (R-3m) -0.033, +4904
TaP4 (C2/c) -0.380, +4981
P (Cmce) 0.000, +5036
P (P2/c) 0.006, +5041
P (P-1) 0.009, +5045
Ta4P3 (Cmcm) -0.888, +5078
P (Pmna) 0.109, +5145
Ta5P3 (Pnma) -0.862, +5192
Ta7P4 (C2/m) -0.846, +5227
Ta12P7 (P-6) -0.828, +5236
Ta6V7 (R-3m) -0.065, +5256
Ta2P (Pnnm) -0.832, +5290
Ta6O (C2/m) -0.616, +5326
TaV (P63/mmc) -0.052, +5366
Ta2P (Pnma) -0.752, +5370
Ta7V6 (R-3m) -0.038, +5475
Ta3P (P42/n) -0.683, +5575
Ta3P (P42/nbc) -0.682, +5576
Ta3P (C2/c) -0.671, +5587
Ta5V (Cmmm) 0.026, +6275
Ta8V (I4/mmm) 0.017, +6405
Ta (Im-3m) 0.000, +6665
Ta (P-421m) 0.008, +6673

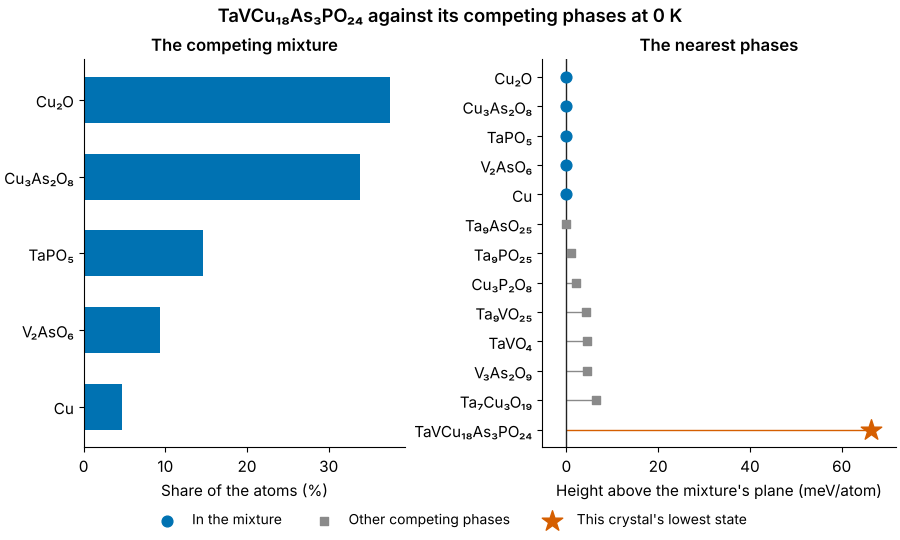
At 0 K the lowest state of TaVCu18As3PO24 lies 66.5 meV/atom above the lowest mixture of the competing phases that were tried, which by shares of the atoms is 38% Cu2O, 34% Cu3As2O8, 15% TaPO5, 9.4% V2AsO6 and 4.7% Cu. On the right, the lowest form of each nearby phase is set against a plane through the mixture's energies. With fewer phases than elements that plane isn't unique, so the other phases' heights depend on its choice.

## The polymorphs against temperature

A polymorph is one ordered structure, or one framework with all its orderings, and states of nearly the same structure count as one. Its free energy is its static energy, with the free energy of its own orderings if it has any, plus harmonic vibrations, which for a framework are interpolated between those of up to three orderings. The symmetry copies of a framework's lowest ordering don't count as entropy in it, though some may remain where its symmetry wasn't found. Polymorphs don't mix: at each temperature the crystal takes the one of lowest free energy. The harmonic estimate flatters floppy frameworks, above all when hot, and knows nothing of melting. Orderings are worked out for only a few frameworks at most, so any other polymorph has no entropy of mixing, and its free energy is an upper bound.

The polymorphs in order of free energy at 300 K, with the space group (at a tolerance of its own, so it can differ from the other tables') and the volume in Å³/atom of the lowest state, and the energy in meV per atom above the products: static, and then the free energy at 100, 300, 600 and 900 K:
F2, C2, 12.62: +66.8; +60.8, +54.0, +42.6, +32.1 (orderings of one framework)
F3, P1, 13.45: +66.9; +62.0, +54.5, +41.2, +28.8 (orderings of one framework)
F1, P1, 12.97: +66.5; +61.3, +54.9, +44.3, +34.8 (orderings of one framework)
S52, P1, 13.62: +68.6; +63.2, +55.6, +43.7, +32.9
S132, P1, 13.59: +70.0; +64.4, +56.7, +44.5, +33.4
S69, P1, 13.54: +68.9; +63.9, +56.9, +46.0, +36.1
S9, P1, 12.94: +66.9; +62.2, +57.4, +49.7, +43.0
S51, P1, 11.93: +68.3; +62.3, +57.7, +49.5, +41.9 (its lowest state is S39)
S23, P1, 13.02: +67.8; +63.0, +58.0, +50.0, +43.0
S135, P1, 13.47: +70.0; +64.9, +58.4, +47.0, +36.8
S73, P1, 12.26: +68.8; +63.1, +58.7, +51.2, +44.5 (its lowest state is S67)
S165, P1, 13.26: +70.4; +65.6, +58.9, +48.4, +39.1 (vibrations borrowed from the most alike state)
S160, P1, 12.33: +69.0; +63.4, +58.9, +50.1, +42.1 (its lowest state is S77)
S256, P1, 13.57: +72.8; +67.1, +59.4, +47.1, +36.0
S235, P1, 13.62: +72.3; +67.0, +59.9, +48.6, +38.5
S71, P1, 12.17: +68.9; +63.6, +60.1, +54.2, +49.1
S265, P1, 13.68: +73.0; +67.7, +60.2, +48.4, +37.8
S275, P1, 13.62: +73.4; +67.8, +60.3, +48.4, +37.7 (vibrations borrowed from the most alike state)
S283, P1, 13.72: +73.6; +68.2, +60.6, +48.7, +38.0 (vibrations borrowed from the most alike state)
S629, C2, 11.76: +84.0; +77.8, +74.1, +67.4, +61.5 (vibrations borrowed from the most alike state)
S868, P3, 12.24: +87.1; +82.2, +75.5, +64.9, +55.4 (vibrations borrowed from the most alike state)

Would TaVCu18As3PO24 split into other compounds? At each temperature in K, its lowest polymorph, that polymorph's free energy in meV per atom above the products', so that it splits where this is positive, and the reaction:
0 (static): S1, +66.5; 4 TaVCu18As3PO24 → 5 Cu3As2O8 + 4 TaPO5 + 2 V2AsO6 + 9 Cu + 24 Cu2O
100: F2, +60.8; 6 TaVCu18As3PO24 → 6 TaPO5 + 7 Cu3As2O8 + 2 V3As2O9 + 7 Cu + 40 Cu2O
200: F2, +57.7; 6 TaVCu18As3PO24 → 6 TaPO5 + 7 Cu3As2O8 + 2 V3As2O9 + 7 Cu + 40 Cu2O
300: F2, +54.0; 6 TaVCu18As3PO24 → 6 TaPO5 + 7 Cu3As2O8 + 2 V3As2O9 + 7 Cu + 40 Cu2O
450: F3, +47.7; 36 TaVCu18As3PO24 → 36 TaPO5 + 35 Cu3As2O8 + 12 V3As2O9 + 268 Cu2O + 7 CuAs2O4
600: F3, +41.2; 36 TaVCu18As3PO24 → 36 TaPO5 + 35 Cu3As2O8 + 12 V3As2O9 + 268 Cu2O + 7 CuAs2O4
750: F3, +34.8; 12 TaVCu18As3PO24 → 12 TaPO5 + 12 Cu3As2O8 + 4 V3As2O9 + 90 Cu2O + As4O6 (gas)
900: F3, +28.8; 28 TaVCu18As3PO24 → 28 TaPO5 + 24 Cu3As2O8 + 202 Cu2O + 28 VCuO3 + 9 As4O6 (gas)

In this potential, at 100, 200 and 300 K TaVCu18As3PO24 is unstable, and would split into Cu, Cu2O, Cu3As2O8, TaPO5 and V3As2O9; at 450 and 600 K it is unstable, and would split into Cu2O, Cu3As2O8, CuAs2O4, TaPO5 and V3As2O9; at 750 K it is unstable, and would split into Cu2O, Cu3As2O8, TaPO5, V3As2O9 and As4O6 gas; at 900 K it is unstable, and would split into Cu2O, Cu3As2O8, TaPO5, VCuO3 and As4O6 gas. The products are the lowest mixture of the competing phases at each temperature, as ordered harmonic solids or ideal gases at 1 bar. There are no liquids, so a temperature at which a gas appears is rough. They form no solid solutions, which flatters a hot crystal. Nothing here says how fast it would split. At 300 K, the form of V3As2O9 that is used had over 1% of imaginary modes in a small supercell, so the products' free energy is rough.

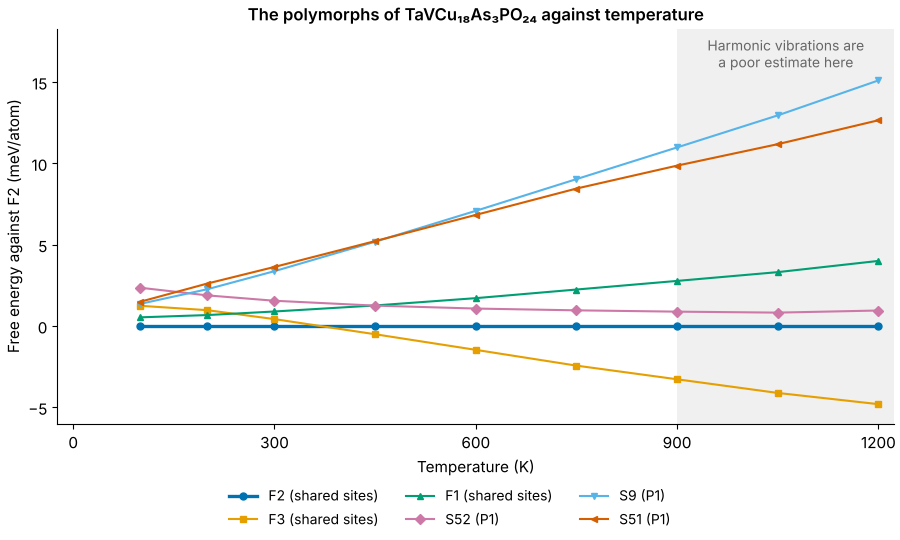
The free energies of the 6 polymorphs that come nearest to the lowest at some temperature up to 900 K, each with harmonic vibrations and any orderings of its own. The lowest is F2 from 100 to 300 K and F3 from 450 to 900 K. The next is F3 at 300 K, 0.4 meV/atom higher, and F2 at 900 K, 3.3 meV/atom higher.

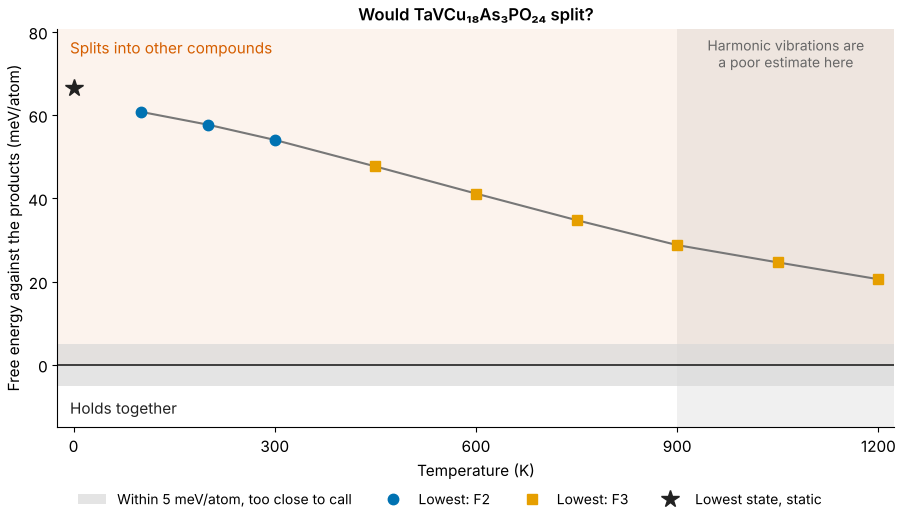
The free energy of the lowest polymorph against the lowest products at each temperature, in the learned potential with harmonic vibrations on both sides. It lies at +54.0 meV/atom at 300 K and +28.8 at 900 K. The products are Cu, Cu2O, Cu3As2O8, TaPO5 and V3As2O9 at 300 K, and Cu2O, Cu3As2O8, TaPO5, VCuO3 and As4O6 gas at 900 K. By 1200 K they are Cu2O, Cu3As2O8, TaPO5, VCu2AsO7 and As4O6 gas. They form no solid solutions, and nothing is allowed to melt.
